# Thermoelectric transport: K2Tl2Ag2Sn9Au3Cl27, polymorph F1

The bands are VASP's, in r²SCAN, with a Hubbard U where the polymorph has one.

The nominal charges in K2Tl2Ag2Sn9Au3Cl27 are K +1, Tl +1, Ag +1, Sn +2, Au +1 and Cl -1.

## Thermoelectric transport in K2Tl2Ag2Sn9Au3Cl27 (F1)

The values are those of one ordering, F1-1, which stands for 82% of the polymorph at 300 K. The other orderings are left out, and so is the scattering by disorder. The bands, and any rates of scattering, are those of the calculation of the carriers.

### From the bands alone

The Seebeck coefficient S is the mean entropy that a carrier takes with it, over its charge. It depends on how the time between collisions changes with energy, and not on its size, so with few carriers, all of one kind, the bands nearly settle it. Rigid bands are filled to each doping. Two simple models show how much it hangs on the scattering: one time for all carriers, and a rate in proportion to the density of states, as sound waves give. σ/τ is the conductivity for each second of that one time. A mean S is tr(σS)/tr σ, in which each direction counts by its conductivity, so off-diagonal terms can put it outside the three entries shown. The second model's rate can turn the sign of S, which is that model's doing and no prediction. Where heat excites about as many carriers as the doping gives, electrons and holes cancel in S, which then hangs on the gap and on the ratio of their times.

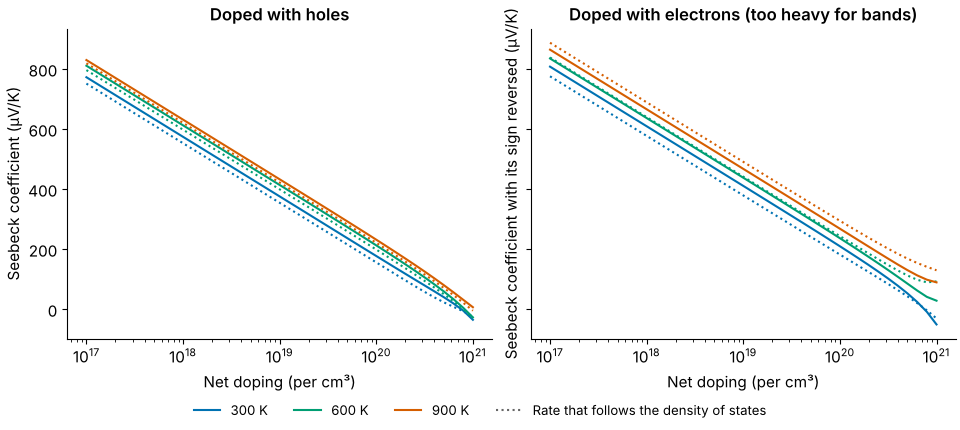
The Seebeck coefficient of K2Tl2Ag2Sn9Au3Cl27 (F1) from its bands alone, for grains side by side. Solid lines give every carrier the same time between collisions, and dotted ones a rate of scattering in proportion to the density of states. Where the carriers are too heavy for bands, the values are only formal.

With holes, BoltzTraP2's sums give the following, with S in μV/K:

| T (K) | Net doping per cm³ | Fermi level into the band (eV) | S xx | S yy | S zz | Mean S | Mean S in the second model | σ/τ (S/(m s)) |
| --- | --- | --- | --- | --- | --- | --- | --- | --- |
| 300 | 10¹⁷ | −0.184 | +786 | +789 | +761 | +773 | +751 | 1.35×10¹⁵ |
| 300 | 3×10¹⁷ | −0.156 | +691 | +695 | +667 | +678 | +657 | 4.04×10¹⁵ |
| 300 | 10¹⁸ | −0.125 | +588 | +591 | +563 | +574 | +553 | 1.34×10¹⁶ |
| 300 | 3×10¹⁸ | −0.096 | +493 | +496 | +468 | +480 | +458 | 4.03×10¹⁶ |
| 300 | 10¹⁹ | −0.064 | +390 | +392 | +364 | +376 | +355 | 1.34×10¹⁷ |
| 300 | 3×10¹⁹ | −0.034 | +297 | +297 | +269 | +281 | +260 | 3.96×10¹⁷ |
| 300 | 10²⁰ | +0.004 | +197 | +194 | +163 | +177 | +156 | 1.25×10¹⁸ |
| 300 | 3×10²⁰ | +0.051 | +111 | +100 | +65 | +84 | +62 | 3.17×10¹⁸ |
| 300 | 10²¹ | +0.149 | +27 | −33 | −43 | −35 | −25 | 4.41×10¹⁸ |
| 600 | 10¹⁷ | −0.412 | +909 | +822 | +798 | +811 | +796 | 9.10×10¹⁴ |
| 600 | 3×10¹⁷ | −0.355 | +814 | +727 | +703 | +716 | +702 | 2.73×10¹⁵ |
| 600 | 10¹⁸ | −0.293 | +710 | +624 | +599 | +613 | +598 | 9.09×10¹⁵ |
| 600 | 3×10¹⁸ | −0.236 | +616 | +529 | +505 | +518 | +503 | 2.72×10¹⁶ |
| 600 | 10¹⁹ | −0.173 | +513 | +425 | +401 | +414 | +399 | 9.04×10¹⁶ |
| 600 | 3×10¹⁹ | −0.115 | +420 | +330 | +305 | +319 | +304 | 2.67×10¹⁷ |
| 600 | 10²⁰ | −0.047 | +322 | +223 | +199 | +213 | +199 | 8.45×10¹⁷ |
| 600 | 3×10²⁰ | +0.025 | +247 | +120 | +97 | +111 | +99 | 2.15×10¹⁸ |
| 600 | 10²¹ | +0.151 | +230 | −29 | −40 | −27 | −29 | 3.27×10¹⁸ |
| 900 | 10¹⁷ | −0.656 | +1001 | +835 | +819 | +830 | +819 | 6.30×10¹⁴ |
| 900 | 3×10¹⁷ | −0.571 | +906 | +741 | +724 | +735 | +724 | 1.89×10¹⁵ |
| 900 | 10¹⁸ | −0.478 | +803 | +637 | +621 | +631 | +621 | 6.29×10¹⁵ |
| 900 | 3×10¹⁸ | −0.392 | +708 | +542 | +526 | +537 | +526 | 1.88×10¹⁶ |
| 900 | 10¹⁹ | −0.299 | +605 | +438 | +422 | +433 | +422 | 6.25×10¹⁶ |
| 900 | 3×10¹⁹ | −0.212 | +511 | +343 | +327 | +337 | +327 | 1.85×10¹⁷ |
| 900 | 10²⁰ | −0.114 | +410 | +236 | +221 | +232 | +221 | 5.87×10¹⁷ |
| 900 | 3×10²⁰ | −0.014 | +321 | +134 | +120 | +131 | +121 | 1.51×10¹⁸ |
| 900 | 10²¹ | +0.135 | +219 | −1 | −3 | +7 | −5 | 2.66×10¹⁸ |

With four different tenths of the k-points left out of the fit, the mean S at 300 K and 10¹⁹ holes per cm³ is +375.6, +375.3, +375.9 and +375.2.

With electrons, which are too heavy for band transport, so that these are formal values, BoltzTraP2's sums give the following, with S in μV/K:

| T (K) | Net doping per cm³ | Fermi level into the band (eV) | S xx | S yy | S zz | Mean S | Mean S in the second model | σ/τ (S/(m s)) |
| --- | --- | --- | --- | --- | --- | --- | --- | --- |
| 300 | 10¹⁷ | −0.203 | −807 | −816 | −794 | −808 | −776 | 3.16×10¹⁴ |
| 300 | 3×10¹⁷ | −0.175 | −713 | −722 | −699 | −713 | −681 | 9.48×10¹⁴ |
| 300 | 10¹⁸ | −0.144 | −609 | −618 | −596 | −609 | −577 | 3.16×10¹⁵ |
| 300 | 3×10¹⁸ | −0.115 | −514 | −523 | −501 | −515 | −483 | 9.46×10¹⁵ |
| 300 | 10¹⁹ | −0.084 | −410 | −419 | −397 | −411 | −379 | 3.13×10¹⁶ |
| 300 | 3×10¹⁹ | −0.055 | −315 | −324 | −302 | −316 | −285 | 9.23×10¹⁶ |
| 300 | 10²⁰ | −0.022 | −209 | −218 | −197 | −210 | −182 | 2.89×10¹⁷ |
| 300 | 3×10²⁰ | +0.014 | −108 | −114 | −96 | −107 | −88 | 7.16×10¹⁷ |
| 300 | 10²¹ | +0.075 | +46 | +49 | +51 | +51 | +31 | 9.68×10¹⁷ |
| 600 | 10¹⁷ | −0.448 | −841 | −835 | −845 | −835 | −838 | 1.67×10¹⁴ |
| 600 | 3×10¹⁷ | −0.391 | −747 | −740 | −750 | −740 | −744 | 5.00×10¹⁴ |
| 600 | 10¹⁸ | −0.329 | −643 | −636 | −647 | −637 | −640 | 1.67×10¹⁵ |
| 600 | 3×10¹⁸ | −0.272 | −548 | −541 | −552 | −542 | −545 | 4.99×10¹⁵ |
| 600 | 10¹⁹ | −0.210 | −444 | −437 | −448 | −438 | −442 | 1.65×10¹⁶ |
| 600 | 3×10¹⁹ | −0.152 | −349 | −342 | −353 | −343 | −347 | 4.89×10¹⁶ |
| 600 | 10²⁰ | −0.087 | −244 | −235 | −249 | −237 | −244 | 1.55×10¹⁷ |
| 600 | 3×10²⁰ | −0.021 | −145 | −132 | −155 | −135 | −151 | 4.00×10¹⁷ |
| 600 | 10²¹ | +0.086 | −54 | −2 | −100 | −28 | −93 | 6.84×10¹⁷ |
| 900 | 10¹⁷ | −0.698 | −879 | −853 | −898 | −864 | −888 | 1.20×10¹⁴ |
| 900 | 3×10¹⁷ | −0.613 | −785 | −759 | −804 | −770 | −793 | 3.60×10¹⁴ |
| 900 | 10¹⁸ | −0.519 | −681 | −655 | −700 | −666 | −689 | 1.20×10¹⁵ |
| 900 | 3×10¹⁸ | −0.434 | −586 | −560 | −605 | −571 | −595 | 3.59×10¹⁵ |
| 900 | 10¹⁹ | −0.340 | −482 | −456 | −502 | −467 | −491 | 1.19×10¹⁶ |
| 900 | 3×10¹⁹ | −0.254 | −388 | −361 | −408 | −373 | −397 | 3.54×10¹⁶ |
| 900 | 10²⁰ | −0.157 | −284 | −255 | −305 | −268 | −295 | 1.14×10¹⁷ |
| 900 | 3×10²⁰ | −0.060 | −191 | −156 | −217 | −173 | −205 | 3.05×10¹⁷ |
| 900 | 10²¹ | +0.087 | −113 | −52 | −144 | −89 | −130 | 7.13×10¹⁷ |

With four different tenths of the k-points left out of the fit, the mean S at 300 K and 10¹⁹ electrons per cm³ is −410.1, −410.7, −410.6 and −410.2.

### Limits

The error bar on a Seebeck coefficient from the bands alone is its largest change when a tenth of the k-points is left out of the fit. That covers the sampling alone, and not the functional or the model. Along (0.99, −0.15, 0.02) the holes' mass is over 3, so their motion that way would be by hopping, and band transport's values along it aren't to be believed. Spin–orbit coupling is left out of F1-1, though heavy elements make up much of a band edge in the run that relaxed the cell, so that side's mass is uncertain. No power factor is given for holes. It would need the static permittivity and the elastic constants of this cell from DFT. No power factor is given for electrons. The electrons' conductivity mass is over 3 electron masses, so they would go only about an atomic spacing between collisions, and band transport doesn't describe them. The electrons are so heavy that they may hop, and the Seebeck coefficient of a band then doesn't apply. The bands are taken as rigid, and as they are at 0 K. Whether the crystal can be doped so far, or survives these temperatures, isn't decided here.
